# The electronic properties of each polymorph of La2Cr5O18

The nominal charges in La2Cr5O18 are La +3, Cr +6 and O -2. A search with a learned interatomic potential found its low states, of which a few were chosen to stand for the rest. The states were relaxed in DFT (VASP 6.6.1, r²SCAN+rVV10, PAW, a cutoff of 600 eV, no spin-orbit coupling and no U), keeping their symmetry. They were picked by the potential's energies, as the lowest states of the close polymorphs and of some unlike ones, so some low states are left out. The relaxations used a coarser k-mesh than the final energies and bands. A structure is given by its space group, its conventional cell in Å and degrees, and one atom of each site, with its Wyckoff position and fractional coordinates. Wave vectors and meshes refer to the primitive cell that was calculated, which isn't always the one printed. An atom's neighbours are those within 1.2 times the distance of its nearest, with each distance scaled by the two atoms' covalent radii, and any within the sum of those radii.

The states, with their space group (at a looser tolerance than in the listed structures), their energy in meV per atom above the lowest in DFT and in the learned potential, their volume in Å³/atom, and their r²SCAN+rVV10 gap in eV:
S2 (an ordered state), Cm: 0.0, +0.1, 15.10, 2.52 (4.70 in the hybrid)
S1 (an ordered state of polymorph S2), Cc: 0.0, 0.0, 15.14, 2.51 (4.70 in the hybrid)
S3 (an ordered state), P1: +2.6, +1.6, 15.24, 2.51 (4.72 in the hybrid)
S4 (an ordered state), P1: +3.2, +2.4, 15.22, 2.50 (4.72 in the hybrid)
S5 (an ordered state), P1: +4.3, +3.6, 15.07, 2.52 (4.73 in the hybrid), not fully relaxed
S6 (an ordered state), P1: +4.6, +4.5, 15.13, 2.51 (4.72 in the hybrid)
S7 (an ordered state), P-1: +5.4, +4.6, 15.48, 2.50 (4.71 in the hybrid)
S8 (an ordered state), Cm: +5.5, +5.7, 14.96, 2.57 (4.79 in the hybrid)
S10 (an ordered state), P1: +8.1, +6.7, 15.05, 2.51 (4.72 in the hybrid)
S17 (an ordered state), P1: +8.8, +8.5, 15.04, 2.44 (4.64 in the hybrid)
S496 (an ordered state), P1: +32.9, +29.8, 13.78, 1.95 (4.07 in the hybrid)
S792 (an ordered state), P1: +40.5, +39.3, 17.25, 2.55 (4.71 in the hybrid)
The hybrid's share of exact exchange is 1/ε∞. For S1, S496, S792, S3, S7, S4, S5, S8, S10, S17 and S6 it was taken from another low structure's ε∞. Any other ordering takes its framework's.

The polymorphs in DFT, with the static energy of the lowest state calculated for each, in meV per atom above the lowest of all and then against the competing mixture:
S2: 0.0, -7.1
S3: +2.6, -4.5
S4: +3.2, -3.9
S5: +4.3, -2.9
S6: +4.6, -2.6
S7: +5.4, -1.7
S8: +5.5, -1.6
S10: +8.1, +0.9
S17: +8.8, +1.7
S496: +32.9, +25.8
S792: +40.5, +33.3
In static DFT La2Cr5O18 lies 7.1 meV/atom below CrO2, La2Cr3O12 and O2, which are DFT's lowest mixture of the solids that the potential put in a mixture at any temperature. With the potential's free energies shifted by DFT, the lowest polymorph with DFT and its free energy above the products in meV per atom are S2 at -3.8 at 100 K, S2 at +5.5 at 300 K, S2 at +12.2 at 450 K, S2 at +18.7 at 600 K and S2 at +31.5 at 900 K. On that basis, at 100 K La2Cr5O18 is within 5 meV/atom of CrO2, La2Cr3O12 and O2 gas, which is taken as too close to call; at 300, 450, 600 and 900 K it is unstable, and would split into CrO2, La2Cr3O12 and O2 gas.

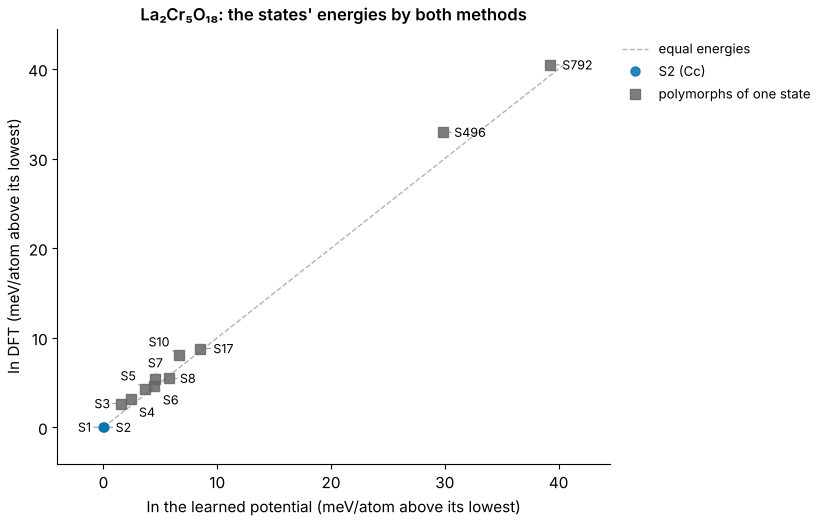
The static energies of the 12 states calculated in r²SCAN+rVV10 against the learned potential's, by polymorph. DFT puts S2 lowest, and the potential's lowest of these, S1, 0.0 meV/atom above it. After a common shift the two differ by 0.9 meV/atom, as a root mean square.

## Each polymorph's properties

The polymorphs' properties are for static structures, with no thermal expansion and no shift of the gap by vibrations.

Polymorph S2, which is taken as one ordered structure:
volume: 15.10 Å³/atom
r²SCAN+rVV10 gap: 2.519 eV
r²SCAN+rVV10 direct gap: 2.573 eV
gap in the hybrid: 4.704 eV
mean inverse hole mass: 0.09 per electron mass
mean inverse electron mass: 0.33 per electron mass
framework's ε∞: 3.78

Polymorph S3, which is taken as one ordered structure:
volume: 15.24 Å³/atom
r²SCAN+rVV10 gap: 2.514 eV
r²SCAN+rVV10 direct gap: 2.516 eV
gap in the hybrid: 4.723 eV
mean inverse hole mass: 0.05 per electron mass
mean inverse electron mass: 0.18 per electron mass

Polymorph S4, which is taken as one ordered structure:
volume: 15.22 Å³/atom
r²SCAN+rVV10 gap: 2.505 eV
r²SCAN+rVV10 direct gap: 2.532 eV
gap in the hybrid: 4.717 eV
mean inverse hole mass: 0.10 per electron mass
mean inverse electron mass: 0.28 per electron mass

Polymorph S5, which is taken as one ordered structure:
volume: 15.07 Å³/atom
r²SCAN+rVV10 gap: 2.516 eV
r²SCAN+rVV10 direct gap: 2.528 eV
gap in the hybrid: 4.726 eV
mean inverse hole mass: 0.04 per electron mass
mean inverse electron mass: 0.09 per electron mass

Polymorph S6, which is taken as one ordered structure:
volume: 15.13 Å³/atom
r²SCAN+rVV10 gap: 2.512 eV
r²SCAN+rVV10 direct gap: 2.528 eV
gap in the hybrid: 4.720 eV
mean inverse hole mass: 0.15 per electron mass
mean inverse electron mass: 0.22 per electron mass

Polymorph S7, which is taken as one ordered structure:
volume: 15.48 Å³/atom
r²SCAN+rVV10 gap: 2.499 eV
r²SCAN+rVV10 direct gap: 2.519 eV
gap in the hybrid: 4.707 eV
mean inverse hole mass: 0.14 per electron mass
mean inverse electron mass: 0.16 per electron mass

Polymorph S8, which is taken as one ordered structure:
volume: 14.96 Å³/atom
r²SCAN+rVV10 gap: 2.566 eV
r²SCAN+rVV10 direct gap: 2.581 eV
gap in the hybrid: 4.795 eV
mean inverse hole mass: 0.19 per electron mass
mean inverse electron mass: 0.24 per electron mass

Polymorph S10, which is taken as one ordered structure:
volume: 15.05 Å³/atom
r²SCAN+rVV10 gap: 2.510 eV
r²SCAN+rVV10 direct gap: 2.510 eV
gap in the hybrid: 4.723 eV
mean inverse hole mass: 0.09 per electron mass
mean inverse electron mass: 0.11 per electron mass

Polymorph S17, which is taken as one ordered structure:
volume: 15.04 Å³/atom
r²SCAN+rVV10 gap: 2.442 eV
r²SCAN+rVV10 direct gap: 2.464 eV
gap in the hybrid: 4.640 eV
mean inverse hole mass: 0.09 per electron mass
mean inverse electron mass: 0.21 per electron mass

Polymorph S496, which is taken as one ordered structure:
volume: 13.78 Å³/atom
r²SCAN+rVV10 gap: 1.953 eV
r²SCAN+rVV10 direct gap: 1.981 eV
gap in the hybrid: 4.070 eV
mean inverse hole mass: 0.14 per electron mass
mean inverse electron mass: 0.14 per electron mass

Polymorph S792, which is taken as one ordered structure:
volume: 17.25 Å³/atom
r²SCAN+rVV10 gap: 2.549 eV
r²SCAN+rVV10 direct gap: 2.565 eV
gap in the hybrid: 4.707 eV
mean inverse hole mass: 0.11 per electron mass
mean inverse electron mass: 0.05 per electron mass

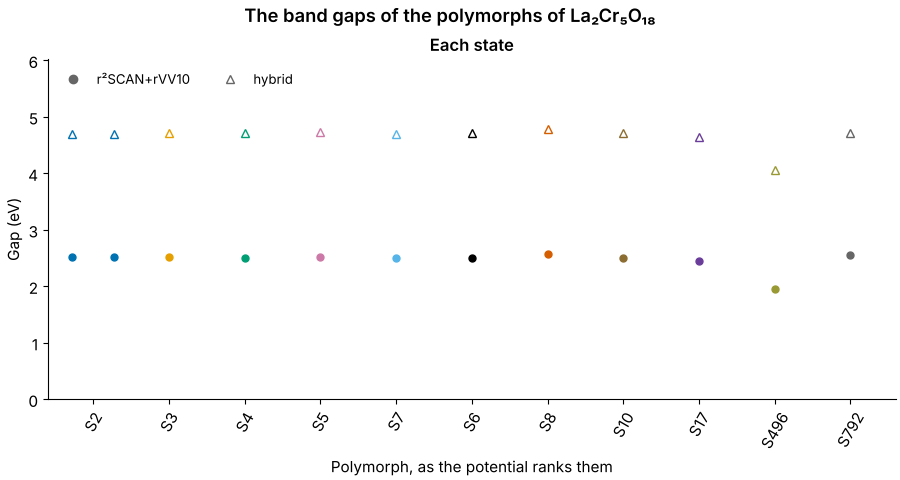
The gaps of each polymorph's states that have DFT, with the hybrid's as triangles; in r²SCAN+rVV10 S2 has 2.51 to 2.52 eV.

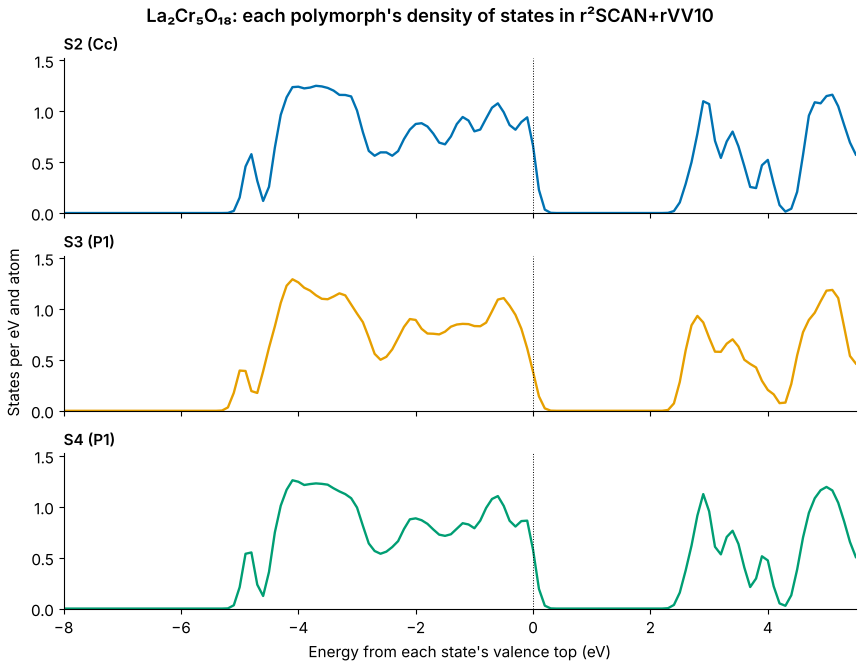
The density of states of S2, S3 and S4, the lowest 3 polymorphs in the potential at 300 K that have DFT. Each state's valence top is put at 0, and each is smeared by 0.1 eV.
